# The electronic properties of each polymorph of CrGaS3O12

The nominal charges in CrGaS3O12 are Cr +3, Ga +3, S +6 and O -2. A search with a learned interatomic potential found its low states, of which a few were chosen to stand for the rest. The states were relaxed in DFT (VASP 6.6.1, r²SCAN+rVV10, PAW, a cutoff of 600 eV, no spin-orbit coupling and no U), keeping their symmetry. They were picked by the potential's energies, as the lowest states of the close polymorphs and of some unlike ones, with samples of the orderings, so some low states are left out. The relaxations used a coarser k-mesh than the final energies and bands. Spins started parallel, so other magnetic orders weren't tried here. A structure is given by its space group, its conventional cell in Å and degrees, and one atom of each site, with its Wyckoff position and fractional coordinates. Wave vectors and meshes refer to the primitive cell that was calculated, which isn't always the one printed. An atom's neighbours are those within 1.2 times the distance of its nearest, with each distance scaled by the two atoms' covalent radii, and any within the sum of those radii.

The states, with their space group (at a looser tolerance than in the listed structures), their energy in meV per atom above the lowest in DFT and in the learned potential, their volume in Å³/atom, and their r²SCAN+rVV10 gap in eV:
F1-1 (one ordering of polymorph F1), R-3: 0.0, 0.0, 12.08, 3.28, spin-polarised
F1-SQS (a special quasirandom structure of polymorph F1), R3: +1.1, +0.8, 12.08, 3.10, spin-polarised
F1-3 (an ordering of polymorph F1), P1: +1.1, +0.8, 12.07, 3.10, spin-polarised
F1-4 (an ordering of polymorph F1), R-3: +2.1, +1.4, 12.07, 3.20, spin-polarised
S12 (an ordered state), P1: +31.9, +32.2, 12.13, 3.03, spin-polarised

The polymorphs in DFT, with the static energy of the lowest state calculated for each, in meV per atom above the lowest of all and then against the competing mixture:
F1: 0.0, -0.8
S12: +31.9, +31.1
Of the potential's leading polymorphs, F2, F3, S13 and S20 have no DFT result.
With the potential's free energies shifted by DFT, the lowest polymorph with DFT and its free energy above the products in meV per atom are F1 at -0.8 at 100 K, F1 at -1.3 at 300 K, F1 at -1.8 at 450 K, F1 at -2.4 at 600 K and F1 at -3.6 at 900 K.

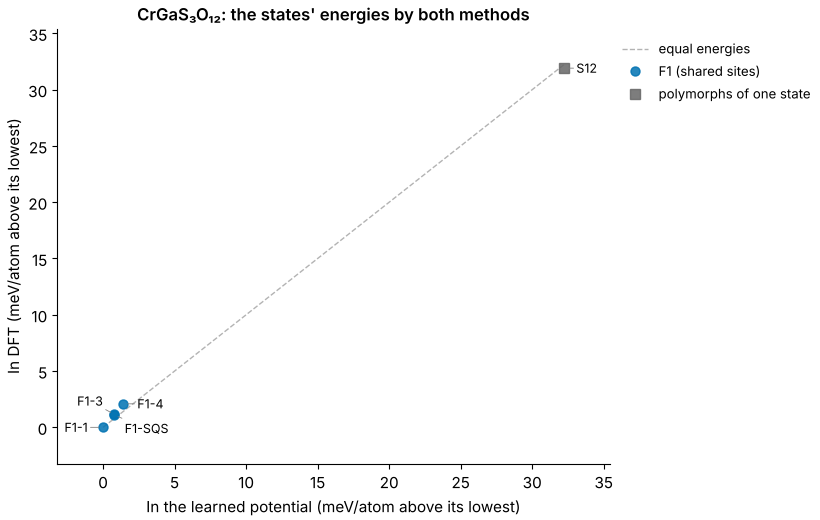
The static energies of the 5 states relaxed in r²SCAN+rVV10 against the learned potential's, by polymorph. Both put F1-1 lowest. After a common shift the two differ by 0.3 meV/atom, as a root mean square.

## Each polymorph's properties

Each polymorph has its own properties, averaged over its own orderings and no others. An ordering's share is the potential's, for all the orderings that it stands for, times the Boltzmann factor of what DFT changes in the energy of its cell. Where one ordering's DFT energy is rough, its polymorph keeps the potential's shares, and DFT moves no weight. An error of 1 meV per atom in a large cell is several kT, so DFT's shares can fall on one ordering by chance, and the average under the potential's own shares follows in brackets. The spread is that over the orderings. The polymorphs' properties are for static structures, with no thermal expansion and no shift of the gap by vibrations.

Polymorph F1 at 100 K: F1-1 96%, F1-3 4.2%. That is 1.1 effective orderings, and DFT moved 12% of the weight.
volume: 12.08 Å³/atom, spread 0.00 (12.08)
r²SCAN+rVV10 gap: 3.270 eV, spread 0.035 (3.250)
r²SCAN+rVV10 direct gap: 3.273 eV, spread 0.034 (3.253)
net moment: 0.176 μB/atom
mean inverse hole mass: 0.12 per electron mass, spread 0.00 (0.11)
mean inverse electron mass: 0.09 per electron mass, spread 0.01 (0.09)

Polymorph F1 at 200 K: F1-1 70%, F1-3 29%, F1-4 1.1%. That is 1.8 effective orderings, and DFT moved 18% of the weight.
volume: 12.08 Å³/atom, spread 0.00 (12.08)
r²SCAN+rVV10 gap: 3.226 eV, spread 0.079 (3.197)
r²SCAN+rVV10 direct gap: 3.229 eV, spread 0.078 (3.201)
net moment: 0.176 μB/atom
mean inverse hole mass: 0.11 per electron mass, spread 0.01 (0.11)
mean inverse electron mass: 0.09 per electron mass, spread 0.01 (0.10)

Polymorph F1 at 300 K: F1-1 51%, F1-3 45%, F1-4 3.3%. That is 2.1 effective orderings, and DFT moved 13% of the weight.
volume: 12.08 Å³/atom, spread 0.00 (12.08)
r²SCAN+rVV10 gap: 3.196 eV, spread 0.085 (3.177)
r²SCAN+rVV10 direct gap: 3.199 eV, spread 0.084 (3.180)
net moment: 0.176 μB/atom
mean inverse hole mass: 0.11 per electron mass, spread 0.01 (0.10)
mean inverse electron mass: 0.10 per electron mass, spread 0.01 (0.10)

Polymorph F1 at 450 K: F1-3 56%, F1-1 38%, F1-4 6.1%. That is 2.2 effective orderings, and DFT moved 7.8% of the weight.
volume: 12.08 Å³/atom, spread 0.00 (12.07)
r²SCAN+rVV10 gap: 3.176 eV, spread 0.083 (3.165)
r²SCAN+rVV10 direct gap: 3.179 eV, spread 0.082 (3.168)
net moment: 0.176 μB/atom
mean inverse hole mass: 0.10 per electron mass, spread 0.01 (0.10)
mean inverse electron mass: 0.10 per electron mass, spread 0.01 (0.10)

Polymorph F1 at 600 K: F1-3 60%, F1-1 32%, F1-4 8.1%. That is 2.1 effective orderings, and DFT moved 5.5% of the weight.
volume: 12.07 Å³/atom, spread 0.00 (12.07)
r²SCAN+rVV10 gap: 3.167 eV, spread 0.080 (3.159)
r²SCAN+rVV10 direct gap: 3.170 eV, spread 0.079 (3.163)
net moment: 0.176 μB/atom
mean inverse hole mass: 0.10 per electron mass, spread 0.01 (0.10)
mean inverse electron mass: 0.10 per electron mass, spread 0.01 (0.10)

Polymorph F1 at 750 K: F1-3 62%, F1-1 28%, F1-4 9.5%. That is 2.1 effective orderings, and DFT moved 4.2% of the weight.
volume: 12.07 Å³/atom, spread 0.00 (12.07)
r²SCAN+rVV10 gap: 3.162 eV, spread 0.078 (3.157)
r²SCAN+rVV10 direct gap: 3.166 eV, spread 0.077 (3.160)
net moment: 0.176 μB/atom
mean inverse hole mass: 0.10 per electron mass, spread 0.01 (0.10)
mean inverse electron mass: 0.10 per electron mass, spread 0.01 (0.10)

Polymorph F1 at 900 K: F1-3 63%, F1-1 26%, F1-4 10%. That is 2.1 effective orderings, and DFT moved 3.3% of the weight.
volume: 12.07 Å³/atom, spread 0.00 (12.07)
r²SCAN+rVV10 gap: 3.159 eV, spread 0.076 (3.155)
r²SCAN+rVV10 direct gap: 3.163 eV, spread 0.075 (3.159)
net moment: 0.176 μB/atom
mean inverse hole mass: 0.10 per electron mass, spread 0.01 (0.10)
mean inverse electron mass: 0.10 per electron mass, spread 0.01 (0.10)

Polymorph F1 at 1050 K: F1-3 64%, F1-1 25%, F1-4 11%. That is 2.1 effective orderings, and DFT moved 2.8% of the weight.
volume: 12.07 Å³/atom, spread 0.00 (12.07)
r²SCAN+rVV10 gap: 3.157 eV, spread 0.075 (3.154)
r²SCAN+rVV10 direct gap: 3.161 eV, spread 0.074 (3.158)
net moment: 0.176 μB/atom
mean inverse hole mass: 0.10 per electron mass, spread 0.01 (0.10)
mean inverse electron mass: 0.10 per electron mass, spread 0.01 (0.10)

Polymorph F1 at 1200 K: F1-3 65%, F1-1 24%, F1-4 12%. That is 2.0 effective orderings, and DFT moved 2.4% of the weight.
volume: 12.07 Å³/atom, spread 0.00 (12.07)
r²SCAN+rVV10 gap: 3.156 eV, spread 0.074 (3.153)
r²SCAN+rVV10 direct gap: 3.160 eV, spread 0.073 (3.157)
net moment: 0.176 μB/atom
mean inverse hole mass: 0.10 per electron mass, spread 0.01 (0.10)
mean inverse electron mass: 0.10 per electron mass, spread 0.01 (0.10)

Polymorph F1 at 1500 K: F1-3 65%, F1-1 22%, F1-4 13%. That is 2.0 effective orderings, and DFT moved 1.8% of the weight.
volume: 12.07 Å³/atom, spread 0.00 (12.07)
r²SCAN+rVV10 gap: 3.154 eV, spread 0.073 (3.152)
r²SCAN+rVV10 direct gap: 3.158 eV, spread 0.072 (3.156)
net moment: 0.176 μB/atom
mean inverse hole mass: 0.10 per electron mass, spread 0.01 (0.10)
mean inverse electron mass: 0.10 per electron mass, spread 0.01 (0.10)

Polymorph F1 at 1800 K: F1-3 66%, F1-1 21%, F1-4 13%. That is 2.0 effective orderings, and DFT moved 1.5% of the weight.
volume: 12.07 Å³/atom, spread 0.00 (12.07)
r²SCAN+rVV10 gap: 3.153 eV, spread 0.072 (3.151)
r²SCAN+rVV10 direct gap: 3.157 eV, spread 0.071 (3.155)
net moment: 0.176 μB/atom
mean inverse hole mass: 0.10 per electron mass, spread 0.01 (0.10)
mean inverse electron mass: 0.10 per electron mass, spread 0.01 (0.10)

Polymorph S12, which is taken as one ordered structure:
volume: 12.13 Å³/atom
r²SCAN+rVV10 gap: 3.034 eV
r²SCAN+rVV10 direct gap: 3.058 eV
net moment: 0.176 μB/atom
mean inverse hole mass: 0.10 per electron mass
mean inverse electron mass: 0.16 per electron mass

The average r²SCAN+rVV10 gap of polymorph F1 at 300 K, as each ordering's share times its value:
F1-1: 0.5125 × 3.277 = 1.6797
F1-3: 0.4546 × 3.104 = 1.4109
F1-4: 0.0329 × 3.200 = 0.1052
The sum is 3.1958 over shares of 1.0000, which gives 3.196 eV.

The average r²SCAN+rVV10 gap of polymorph F1 at 900 K, as each ordering's share times its value:
F1-3: 0.6336 × 3.104 = 1.9664
F1-1: 0.2617 × 3.277 = 0.8577
F1-4: 0.1048 × 3.200 = 0.3353
The sum is 3.1595 over shares of 1.0001, which gives 3.159 eV.

The mean density of states of polymorph F1 at 300 K, per eV and atom, every 0.2 eV from -8 eV, with each ordering's valence top or Fermi level at 0:
0.61 0.68 0.67 0.61 0.30 0.49 0.46 0.10 0.00 0.00 0.00 0.00 0.00 0.01 0.18 0.49 0.66 0.60 0.62 0.67 0.69 0.76 0.83 0.89 0.97 0.98 0.44 0.09 0.19 0.34 0.56 0.88 1.00 0.92 0.96 0.36 0.02 0.05 0.28 0.31 0.23 0.01 0.00 0.00 0.00 0.00 0.00 0.00 0.00 0.00 0.00 0.00 0.00 0.00 0.00 0.04 0.22 0.30 0.07 0.32 0.41 0.11 0.17 0.34 0.07 0.00 0.01 0.06 0.17 0.24 0.10 0.01 0.00 0.00 0.00 0.00 0.00 0.02 0.11 0.12 0.09 0.21 0.38 0.48 0.59 0.60 0.64 0.70 0.68 0.67 0.72 0.59 0.39 0.21 0.30 0.22 0.27

The mean density of states of polymorph F1 at 900 K, per eV and atom, every 0.2 eV from -8 eV, with each ordering's valence top or Fermi level at 0:
0.59 0.69 0.65 0.61 0.36 0.52 0.44 0.08 0.00 0.00 0.00 0.00 0.00 0.01 0.18 0.47 0.67 0.58 0.60 0.67 0.72 0.78 0.82 0.88 0.96 0.99 0.46 0.08 0.19 0.34 0.60 0.88 0.95 0.91 0.93 0.41 0.03 0.05 0.29 0.32 0.21 0.01 0.00 0.00 0.00 0.00 0.00 0.00 0.00 0.00 0.00 0.00 0.00 0.00 0.00 0.06 0.26 0.25 0.08 0.34 0.39 0.10 0.22 0.31 0.05 0.00 0.01 0.06 0.15 0.22 0.14 0.01 0.00 0.00 0.00 0.00 0.00 0.02 0.11 0.12 0.10 0.21 0.37 0.46 0.59 0.59 0.64 0.70 0.70 0.68 0.69 0.57 0.41 0.24 0.31 0.23 0.28

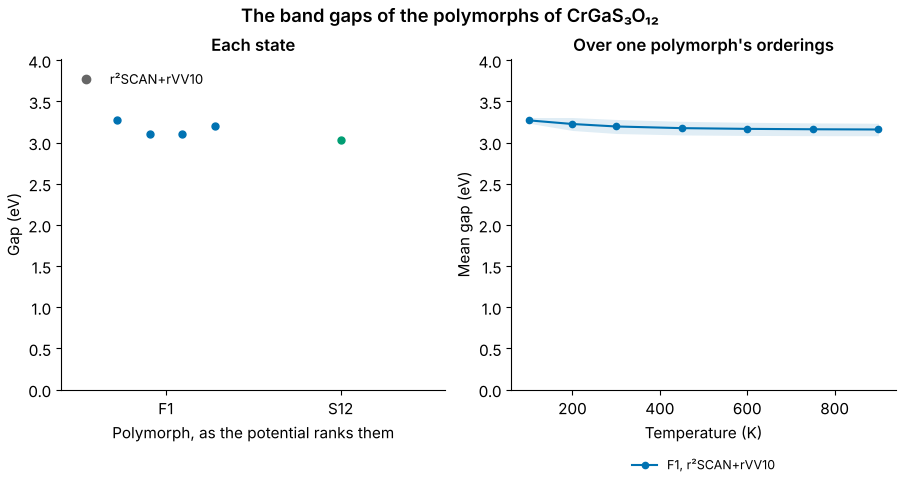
Left, the gaps of each polymorph's states that have DFT; in r²SCAN+rVV10 F1 has 3.10 to 3.28 eV, counting the cell that began quasirandom. Right, each polymorph with shared sites averaged over its own static orderings alone, with their spread shaded. In r²SCAN+rVV10 F1 has 3.20 eV at 300 K and 3.16 at 900 K.

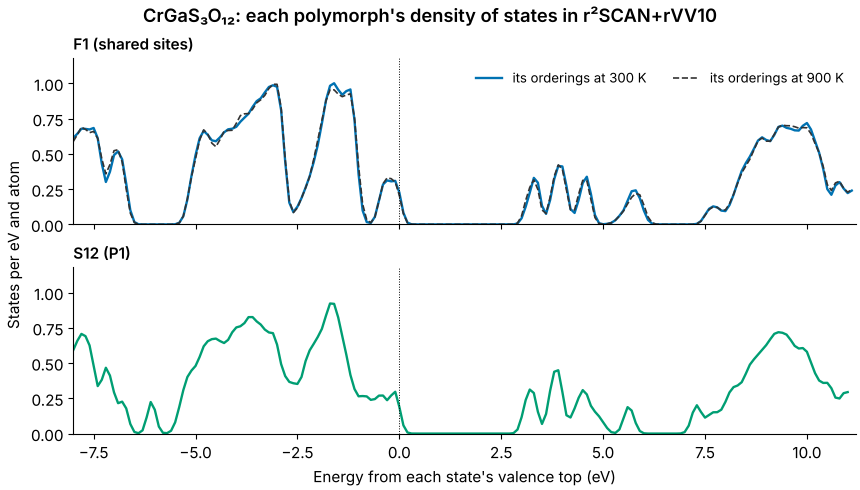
The density of states of F1 and S12. F1 is averaged over its own static orderings, as weighted at 300 and 900 K. Each state's valence top is put at 0, and each is smeared by 0.1 eV.
